# Thermal expansion and heat capacity: Na2Li3In2Cu3Ag2Sn4S2O12, polymorph F1

The nominal charges in Na2Li3In2Cu3Ag2Sn4S2O12 are Na +1, Li +1, In +1, Cu +1, Ag +1, Sn +4, S -2 and O -2.

The phonons here are calculated in the learned interatomic potential that was used for the structure search.

A harmonic crystal doesn't expand. A real one does because its frequencies change with strain, so that straining it can lower the phonons' free energy at the cost of some elastic energy. Two routes are taken. The first expands to first order about the static structure, which gives every direction. The second finds the least of the free energy over several volumes, which also gives the bulk modulus against temperature, but it keeps the static shape of the cell at each volume. Neither includes the change of frequency that the phonons' own amplitudes bring.

Polymorph F1's values are those of ordering F1-1 (P1, 30 atoms) alone. It stands for 100% of the weight at 300 K, which is its own and that of any other orderings that weren't calculated and are assigned to it. It is periodic, so disorder among the sites isn't included.

## Polymorph F1

The ordering (P1, 30 atoms) was taken from DFT and relaxed again in the learned potential, since phonons need a structure at rest in the forces that are used. Its volume went from 14.092 to 14.027 Å³ per atom, a change of −0.5%, and the furthest that an atom moved within the cell was 0.068 Å. The conventional cell is then a = 5.352, b = 8.994 and c = 9.338 Å, with α = 110.5°, β = 90.2° and γ = 91.6°.

The force constants come from moving each of the 30 atoms of the primitive cell by ±0.02 Å along three axes, in a supercell of 2940 atoms whose shortest repeat is 36.7 Å. On a mesh of 12×8×6 wave vectors, which avoids Γ, the frequencies reach 20.45 THz and average 9.10 THz. The lowest is 0.26 THz, so none is imaginary.

The mesh's modes are spread as follows, per atom of the crystal. Each mode is divided among the elements by their shares of its kinetic energy.

| Frequency (THz) | All | Li | O | Na | S | Cu | Ag | In | Sn |
| --- | --- | --- | --- | --- | --- | --- | --- | --- | --- |
| 0.00 to 0.68 | 0.0027 | 0.0000 | 0.0003 | 0.0001 | 0.0001 | 0.0004 | 0.0005 | 0.0004 | 0.0008 |
| 0.68 to 1.36 | 0.0542 | 0.0003 | 0.0027 | 0.0014 | 0.0021 | 0.0097 | 0.0222 | 0.0091 | 0.0067 |
| 1.36 to 2.05 | 0.1269 | 0.0005 | 0.0056 | 0.0039 | 0.0044 | 0.0371 | 0.0473 | 0.0131 | 0.0149 |
| 2.05 to 2.73 | 0.1763 | 0.0009 | 0.0097 | 0.0116 | 0.0079 | 0.0515 | 0.0379 | 0.0277 | 0.0291 |
| 2.73 to 3.41 | 0.2227 | 0.0016 | 0.0135 | 0.0482 | 0.0090 | 0.0381 | 0.0310 | 0.0378 | 0.0435 |
| 3.41 to 4.09 | 0.1666 | 0.0012 | 0.0122 | 0.0172 | 0.0076 | 0.0372 | 0.0188 | 0.0319 | 0.0403 |
| 4.09 to 4.77 | 0.1708 | 0.0022 | 0.0133 | 0.0272 | 0.0105 | 0.0328 | 0.0095 | 0.0315 | 0.0439 |
| 4.77 to 5.45 | 0.0986 | 0.0023 | 0.0082 | 0.0144 | 0.0095 | 0.0226 | 0.0062 | 0.0091 | 0.0264 |
| 5.45 to 6.14 | 0.1657 | 0.0127 | 0.0146 | 0.0336 | 0.0284 | 0.0262 | 0.0172 | 0.0099 | 0.0232 |
| 6.14 to 6.82 | 0.1367 | 0.0149 | 0.0260 | 0.0313 | 0.0174 | 0.0106 | 0.0042 | 0.0041 | 0.0280 |
| 6.82 to 7.50 | 0.1267 | 0.0125 | 0.0352 | 0.0069 | 0.0220 | 0.0118 | 0.0024 | 0.0022 | 0.0337 |
| 7.50 to 8.18 | 0.1109 | 0.0100 | 0.0400 | 0.0015 | 0.0254 | 0.0045 | 0.0020 | 0.0047 | 0.0228 |
| 8.18 to 8.86 | 0.0951 | 0.0203 | 0.0428 | 0.0012 | 0.0091 | 0.0033 | 0.0003 | 0.0022 | 0.0161 |
| 8.86 to 9.54 | 0.0755 | 0.0098 | 0.0263 | 0.0002 | 0.0244 | 0.0067 | 0.0002 | 0.0020 | 0.0059 |
| 9.54 to 10.23 | 0.1084 | 0.0158 | 0.0559 | 0.0003 | 0.0192 | 0.0011 | 0.0001 | 0.0085 | 0.0076 |
| 10.23 to 10.91 | 0.0844 | 0.0154 | 0.0543 | 0.0002 | 0.0016 | 0.0027 | 0.0001 | 0.0017 | 0.0084 |
| 10.91 to 11.59 | 0.0350 | 0.0165 | 0.0145 | 0.0001 | 0.0002 | 0.0008 | 0.0000 | 0.0002 | 0.0026 |
| 11.59 to 12.27 | 0.0429 | 0.0101 | 0.0298 | 0.0001 | 0.0001 | 0.0006 | 0.0000 | 0.0003 | 0.0020 |
| 12.27 to 12.95 | 0.0587 | 0.0093 | 0.0466 | 0.0000 | 0.0001 | 0.0003 | 0.0000 | 0.0002 | 0.0022 |
| 12.95 to 13.63 | 0.0838 | 0.0177 | 0.0626 | 0.0000 | 0.0001 | 0.0002 | 0.0000 | 0.0002 | 0.0029 |
| 13.63 to 14.32 | 0.1545 | 0.0552 | 0.0914 | 0.0001 | 0.0002 | 0.0004 | 0.0000 | 0.0003 | 0.0069 |
| 14.32 to 15.00 | 0.0939 | 0.0200 | 0.0682 | 0.0001 | 0.0001 | 0.0003 | 0.0000 | 0.0002 | 0.0050 |
| 15.00 to 15.68 | 0.0830 | 0.0113 | 0.0671 | 0.0000 | 0.0001 | 0.0003 | 0.0000 | 0.0002 | 0.0040 |
| 15.68 to 16.36 | 0.1012 | 0.0110 | 0.0845 | 0.0000 | 0.0002 | 0.0004 | 0.0000 | 0.0004 | 0.0047 |
| 16.36 to 17.04 | 0.0944 | 0.0110 | 0.0775 | 0.0000 | 0.0001 | 0.0001 | 0.0000 | 0.0005 | 0.0052 |
| 17.04 to 17.72 | 0.0644 | 0.0036 | 0.0568 | 0.0000 | 0.0001 | 0.0001 | 0.0000 | 0.0004 | 0.0034 |
| 17.72 to 18.41 | 0.0613 | 0.0022 | 0.0545 | 0.0000 | 0.0001 | 0.0001 | 0.0000 | 0.0001 | 0.0043 |
| 18.41 to 19.09 | 0.0604 | 0.0023 | 0.0555 | 0.0000 | 0.0000 | 0.0001 | 0.0000 | 0.0001 | 0.0024 |
| 19.09 to 19.77 | 0.0778 | 0.0051 | 0.0702 | 0.0000 | 0.0000 | 0.0001 | 0.0000 | 0.0003 | 0.0019 |
| 19.77 to 20.45 | 0.0667 | 0.0042 | 0.0603 | 0.0001 | 0.0000 | 0.0002 | 0.0000 | 0.0009 | 0.0011 |

### Heat capacity and entropy

With x = hν/kT, a mode adds k·x²eˣ/(eˣ − 1)² to the heat capacity, k[x/(eˣ − 1) − ln(1 − e⁻ˣ)] to the entropy, and hν/2 + kT ln(1 − e⁻ˣ) to the free energy. These are averaged over the mesh, and given per atom. The mean square frequency is 114.46 THz², which corresponds to a Debye temperature of (h/k)·√(5⟨ν²⟩/3) = 663 K.

| T (K) | Free energy (meV) | Energy (meV) | Entropy (k) | Cv (k) | Cv (J/(g K)) |
| --- | --- | --- | --- | --- | --- |
| 0 | 56.48 | 56.48 | 0.0000 | 0.0000 | 0.0000 |
| 30 | 56.41 | 56.67 | 0.1011 | 0.2419 | 0.0421 |
| 40 | 56.28 | 56.94 | 0.1921 | 0.3989 | 0.0694 |
| 50 | 56.07 | 57.35 | 0.2979 | 0.5540 | 0.0964 |
| 75 | 55.12 | 58.93 | 0.5907 | 0.9041 | 0.1573 |
| 100 | 53.52 | 61.21 | 0.8924 | 1.1998 | 0.2087 |
| 125 | 51.28 | 64.07 | 1.1881 | 1.4538 | 0.2529 |
| 150 | 48.41 | 67.45 | 1.4731 | 1.6732 | 0.2911 |
| 200 | 40.90 | 75.45 | 2.0047 | 2.0202 | 0.3515 |
| 250 | 31.21 | 84.71 | 2.4835 | 2.2657 | 0.3942 |
| 300 | 19.57 | 94.87 | 2.9127 | 2.4378 | 0.4241 |
| 350 | 6.17 | 105.65 | 3.2982 | 2.5598 | 0.4453 |
| 400 | −8.80 | 116.88 | 3.6461 | 2.6479 | 0.4607 |
| 450 | −25.20 | 128.43 | 3.9619 | 2.7130 | 0.4720 |
| 500 | −42.90 | 140.23 | 4.2504 | 2.7622 | 0.4805 |
| 600 | −81.79 | 164.35 | 4.7605 | 2.8298 | 0.4923 |
| 700 | −124.75 | 188.93 | 5.2001 | 2.8726 | 0.4997 |
| 800 | −171.25 | 213.82 | 5.5857 | 2.9012 | 0.5047 |
| 900 | −220.89 | 238.91 | 5.9286 | 2.9213 | 0.5082 |
| 1000 | −273.33 | 264.15 | 6.2372 | 2.9358 | 0.5108 |

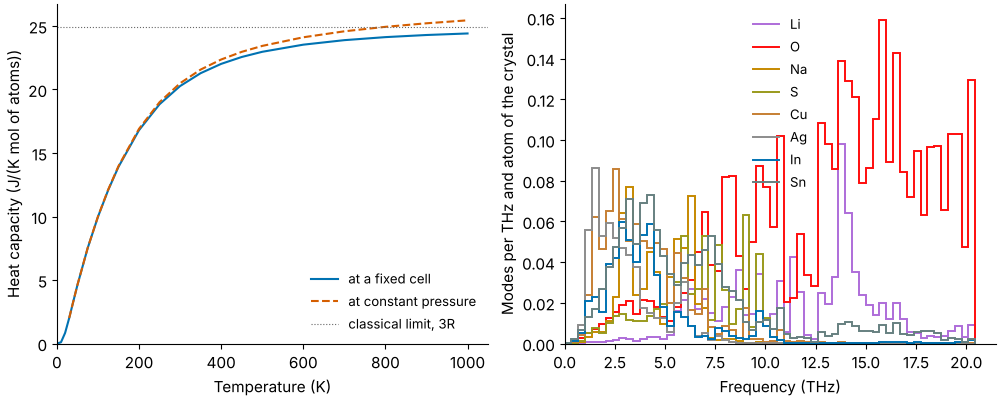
The lattice's heat capacity in F1 (left), and the density of the phonons from which it comes, divided among the elements by their shares of each mode's kinetic energy (right).

### Stiffness

The cell was strained by ±0.6% in each of the six Voigt directions, with shears as engineering strains, and its atoms were relaxed each time. x, y and z are the Cartesian axes in which the conventional cell's unit vectors are a = (1.000, 0.000, 0.000), b = (−0.028, 1.000, 0.000), c = (−0.003, −0.351, 0.936). Stresses are in GPa, and positive in tension.

| Strain | xx | yy | zz | yz | xz | xy | Energy (meV/atom) | Largest shift (Å) |
| --- | --- | --- | --- | --- | --- | --- | --- | --- |
| +xx | 0.995 | 0.227 | 0.363 | −0.065 | −0.024 | −0.027 | 0.263 | 0.014 |
| −xx | −1.026 | −0.237 | −0.378 | 0.070 | 0.025 | 0.027 | 0.268 | 0.012 |
| +yy | 0.225 | 0.608 | 0.289 | 0.050 | −0.024 | −0.005 | 0.161 | 0.019 |
| −yy | −0.240 | −0.640 | −0.302 | −0.053 | 0.024 | 0.003 | 0.166 | 0.020 |
| +zz | 0.365 | 0.289 | 0.895 | −0.112 | 0.003 | 0.003 | 0.236 | 0.013 |
| −zz | −0.376 | −0.301 | −0.919 | 0.115 | −0.003 | −0.002 | 0.241 | 0.014 |
| +yz | −0.068 | 0.053 | −0.115 | 0.230 | −0.011 | −0.019 | 0.060 | 0.010 |
| −yz | 0.067 | −0.051 | 0.112 | −0.233 | 0.008 | 0.018 | 0.061 | 0.010 |
| +xz | −0.026 | −0.023 | 0.004 | −0.010 | 0.257 | −0.049 | 0.068 | 0.013 |
| −xz | 0.023 | 0.024 | −0.003 | 0.008 | −0.258 | 0.048 | 0.068 | 0.012 |
| +xy | −0.027 | −0.004 | 0.002 | −0.019 | −0.050 | 0.164 | 0.043 | 0.012 |
| −xy | 0.026 | 0.003 | −0.003 | 0.018 | 0.048 | −0.163 | 0.043 | 0.012 |

Each column of the stiffness is the difference between two such stresses over 0.012. So C₁₁ = (0.995 − (−1.026))/0.012 = 168.5 GPa. Making the matrix symmetric and giving it the relaxed structure's symmetry changes no entry by more than 0.1 GPa.

| C (GPa) | xx | yy | zz | yz | xz | xy |
| --- | --- | --- | --- | --- | --- | --- |
| xx | 168.5 | 38.7 | 61.8 | −11.2 | −4.1 | −4.5 |
| yy | 38.7 | 104.0 | 49.2 | 8.6 | −4.0 | −0.6 |
| zz | 61.8 | 49.2 | 151.2 | −18.9 | 0.6 | 0.4 |
| yz | −11.2 | 8.6 | −18.9 | 38.5 | −1.5 | −3.1 |
| xz | −4.1 | −4.0 | 0.6 | −1.5 | 42.9 | −8.1 |
| xy | −4.5 | −0.6 | 0.4 | −3.1 | −8.1 | 27.2 |

Its least eigenvalue is 22.4 GPa, so it resists every strain. Its inverse is the compliance S, and one over the sum of S's upper left nine entries is the static bulk modulus under even pressure, 75.0 GPa.

### Grüneisen parameters

The force constants were calculated again in each of the twelve strained cells. A mode with eigenvector e and angular frequency ω then has γᵢ = −⟨e|∂D/∂εᵢ|e⟩/(2ω²) = −∂ln ω/∂εᵢ, where D is the dynamical matrix, and its volume parameter is the mean of γ along x, y and z. The optical modes at Γ are these. Modes within 0.005 THz share their mean. No separate long-range electric term is added to the phonons, so the splitting of longitudinal from transverse optical modes is missing at Γ and rough near it.

| Mode | THz | Mostly | γ xx | γ yy | γ zz | γ volume |
| --- | --- | --- | --- | --- | --- | --- |
| 4 | 1.19 | Ag 48% | 5.24 | 1.08 | 0.18 | 2.17 |
| 5 | 1.62 | Ag 50% | 0.79 | 3.05 | 0.90 | 1.58 |
| 6 | 1.64 | Ag 31% | 1.09 | 1.26 | 1.24 | 1.20 |
| 7 | 1.84 | Cu 39% | 0.77 | −0.26 | −0.04 | 0.16 |
| 8 | 2.07 | Ag 58% | 0.46 | 1.00 | 0.26 | 0.57 |
| 9 | 2.30 | Cu 34% | 0.38 | 1.96 | 0.51 | 0.95 |
| 10 | 2.45 | Cu 47% | 3.54 | 1.64 | 0.07 | 1.75 |
| 11 | 2.53 | Cu 46% | 2.56 | 0.45 | 0.38 | 1.13 |
| 12 | 2.70 | Na 45% | 0.92 | 1.01 | 2.09 | 1.34 |
| 13 | 2.82 | Ag 28% | 0.73 | 1.80 | 0.58 | 1.04 |
| 14 | 2.91 | Na 32% | 2.28 | 1.83 | 1.58 | 1.89 |
| 15 | 3.00 | Sn 51% | 0.83 | 0.33 | −0.51 | 0.22 |
| 16 | 3.10 | In 31% | 0.87 | 0.98 | 0.94 | 0.93 |
| 17 | 3.15 | Sn 26% | 0.96 | 1.08 | 1.18 | 1.07 |
| 18 | 3.22 | Na 48% | 3.10 | 2.35 | 2.15 | 2.54 |
| 19 | 3.56 | Cu 41% | 1.24 | 2.11 | 0.74 | 1.36 |
| 20 | 3.76 | Cu 49% | 0.87 | 0.49 | 1.47 | 0.94 |
| 21 | 3.98 | In 28% | 0.83 | 1.00 | 1.14 | 0.99 |
| 22 | 4.05 | In 37% | 0.87 | 0.67 | 0.93 | 0.82 |
| 23 | 4.08 | Sn 32% | 0.73 | 1.01 | 0.71 | 0.81 |
| 24 | 4.27 | Sn 39% | 1.05 | 0.49 | 0.53 | 0.69 |
| 25 | 4.35 | Na 55% | 0.85 | 1.48 | 2.65 | 1.66 |
| 26 | 4.47 | In 24% | 0.97 | 1.03 | 1.09 | 1.03 |
| 27 | 4.60 | Sn 29% | 0.57 | 1.59 | 0.62 | 0.93 |
| 28 | 4.76 | Cu 32% | 0.82 | 1.38 | 0.93 | 1.04 |
| 29 | 5.07 | Sn 40% | 1.34 | 1.12 | 0.75 | 1.07 |
| 30 | 5.21 | Cu 35% | 1.80 | 1.54 | 1.34 | 1.56 |
| 31 | 5.57 | Cu 35% | 2.30 | 1.51 | 0.95 | 1.58 |
| 32 | 5.63 | Na 49% | 0.71 | 1.62 | 2.34 | 1.56 |
| 33 | 5.72 | Li 21% | 0.44 | 0.77 | 1.25 | 0.82 |
| 34 | 5.91 | S 34% | 1.52 | 0.73 | 1.28 | 1.18 |
| 35 | 6.07 | Cu 22% | 0.54 | 1.00 | 1.02 | 0.85 |
| 36 | 6.19 | Na 53% | 0.66 | 1.65 | 1.51 | 1.27 |
| 37 | 6.25 | Na 30% | 0.60 | 1.30 | 1.31 | 1.07 |
| 38 | 6.41 | Na 36% | 0.88 | 0.90 | 1.63 | 1.14 |
| 39 | 6.72 | Sn 29% | 0.97 | 0.97 | 1.30 | 1.08 |
| 40 | 6.84 | O 57% | 0.98 | 1.03 | 0.89 | 0.97 |
| 41 | 6.91 | S 50% | −0.49 | 1.70 | 1.86 | 1.02 |
| 42 | 7.07 | O 24% | 0.92 | 1.22 | 0.86 | 1.00 |
| 43 | 7.51 | Sn 48% | 0.65 | 0.54 | 0.95 | 0.71 |
| 44 | 7.61 | S 40% | 0.87 | 0.83 | 1.62 | 1.10 |
| 45 | 7.75 | Sn 64% | 0.62 | 0.38 | 0.92 | 0.64 |
| 46 | 7.94 | O 41% | 0.70 | 0.66 | 1.16 | 0.84 |
| 47 | 8.21 | O 58% | 0.65 | 0.47 | 0.96 | 0.69 |
| 48 | 8.38 | O 48% | 0.52 | 0.41 | 0.72 | 0.55 |
| 49 | 8.66 | Li 52% | 0.40 | 0.72 | 0.31 | 0.47 |
| 50 | 8.91 | O 55% | 0.56 | 0.50 | 0.83 | 0.63 |
| 51 | 9.08 | S 67% | 0.37 | 1.28 | 0.85 | 0.83 |
| 52 | 9.39 | O 61% | 0.56 | 0.86 | 0.74 | 0.72 |
| 53 | 9.55 | O 54% | 1.09 | 1.16 | 1.60 | 1.28 |
| 54 | 9.93 | O 70% | 0.59 | 0.90 | 0.88 | 0.79 |
| 55 | 10.01 | O 33% | 0.93 | 1.09 | 1.22 | 1.08 |
| 56 | 10.20 | O 63% | 1.52 | 0.97 | 1.27 | 1.25 |
| 57 | 10.53 | O 75% | 0.62 | 0.78 | 0.81 | 0.73 |
| 58 | 10.94 | O 63% | 0.52 | 0.69 | 0.62 | 0.61 |
| 59 | 11.34 | Li 62% | 3.15 | 1.06 | 1.88 | 2.03 |
| 60 | 11.80 | O 81% | 0.78 | 0.65 | 0.63 | 0.69 |
| 61 | 12.49 | O 87% | 1.43 | 0.92 | 1.03 | 1.13 |
| 62 | 12.87 | O 65% | 1.26 | 0.94 | 1.04 | 1.08 |
| 63 | 13.09 | O 81% | 1.39 | 0.42 | 1.23 | 1.02 |
| 64 | 13.39 | O 73% | 1.61 | 0.70 | 1.25 | 1.19 |
| 65 | 13.53 | O 74% | 1.43 | 0.62 | 1.15 | 1.07 |
| 66 | 13.66 | Li 59% | 2.56 | 1.00 | 2.09 | 1.88 |
| 67 | 13.72 | O 66% | 1.83 | 0.65 | 1.55 | 1.34 |
| 68 | 13.95 | O 65% | 1.74 | 0.85 | 1.55 | 1.38 |
| 69 | 14.13 | O 58% | 1.81 | 0.89 | 1.38 | 1.36 |
| 70 | 14.36 | O 70% | 1.43 | 0.79 | 1.34 | 1.19 |
| 71 | 14.46 | O 70% | 1.54 | 0.88 | 1.71 | 1.37 |
| 72 | 14.67 | O 84% | 1.33 | 0.78 | 0.98 | 1.03 |
| 73 | 15.42 | O 70% | 1.34 | 0.55 | 1.57 | 1.15 |
| 74 | 15.62 | O 85% | 1.44 | 0.43 | 1.12 | 1.00 |
| 75 | 15.63 | O 77% | 1.34 | 0.70 | 1.43 | 1.16 |
| 76 | 15.77 | O 91% | 1.09 | 0.57 | 1.39 | 1.02 |
| 77 | 16.03 | O 69% | 2.15 | 0.68 | 1.54 | 1.46 |
| 78 | 16.31 | O 91% | 0.91 | 0.62 | 1.17 | 0.90 |
| 79 | 16.49 | O 79% | 1.72 | 0.66 | 1.57 | 1.32 |
| 80 | 16.58 | O 84% | 1.07 | 0.68 | 1.38 | 1.05 |
| 81 | 17.21 | O 86% | 1.10 | 0.50 | 1.11 | 0.90 |
| 82 | 17.29 | O 85% | 1.11 | 0.41 | 1.09 | 0.87 |
| 83 | 17.57 | O 92% | 0.91 | 0.71 | 0.94 | 0.86 |
| 84 | 18.44 | O 94% | 0.79 | 0.55 | 1.07 | 0.80 |
| 85 | 18.60 | O 93% | 0.90 | 0.49 | 0.89 | 0.76 |
| 86 | 18.97 | O 93% | 1.08 | 0.69 | 0.69 | 0.82 |
| 87 | 19.08 | O 91% | 0.89 | 0.43 | 0.82 | 0.71 |
| 88 | 19.44 | O 92% | 0.80 | 0.52 | 1.00 | 0.78 |
| 89 | 19.88 | O 93% | 1.01 | 0.39 | 0.77 | 0.72 |
| 90 | 20.29 | O 89% | 0.80 | 0.45 | 1.07 | 0.77 |

Over the whole mesh, with the branches numbered by frequency at each wave vector:

| Branch | Range (THz) | Mean γ | Its standard deviation | Heat capacity at 300 K (k) | Mostly |
| --- | --- | --- | --- | --- | --- |
| 1 | 0.26 to 1.42 | 1.39 | 0.54 | 0.997 | Ag 48% |
| 2 | 0.35 to 1.49 | 1.48 | 0.63 | 0.996 | Ag 38% |
| 3 | 0.61 to 1.57 | 1.52 | 0.58 | 0.996 | Ag 41% |
| 4 | 1.21 to 1.91 | 1.51 | 0.44 | 0.994 | Ag 35% |
| 5 | 1.46 to 2.10 | 1.28 | 0.36 | 0.993 | Ag 33% |
| 6 | 1.64 to 2.37 | 0.89 | 0.33 | 0.991 | Cu 26% |
| 7 | 1.83 to 2.49 | 0.88 | 0.36 | 0.990 | Ag 26% |
| 8 | 2.05 to 2.59 | 1.06 | 0.35 | 0.989 | Cu 27% |
| 9 | 2.19 to 2.70 | 0.98 | 0.22 | 0.987 | Cu 31% |
| 10 | 2.37 to 2.80 | 1.12 | 0.30 | 0.986 | Cu 29% |
| 11 | 2.50 to 2.92 | 1.20 | 0.28 | 0.985 | Cu 30% |
| 12 | 2.59 to 2.99 | 1.15 | 0.27 | 0.984 | In 21% |
| 13 | 2.71 to 3.07 | 1.16 | 0.39 | 0.982 | Na 20% |
| 14 | 2.84 to 3.14 | 1.31 | 0.28 | 0.981 | Na 23% |
| 15 | 2.93 to 3.24 | 1.32 | 0.39 | 0.980 | Sn 20% |
| 16 | 3.06 to 3.31 | 1.76 | 0.51 | 0.979 | Na 35% |
| 17 | 3.15 to 3.41 | 1.27 | 0.44 | 0.977 | Sn 25% |
| 18 | 3.22 to 3.52 | 1.19 | 0.33 | 0.976 | Sn 24% |
| 19 | 3.46 to 3.67 | 1.16 | 0.19 | 0.973 | Cu 26% |
| 20 | 3.56 to 3.82 | 1.03 | 0.17 | 0.971 | Cu 27% |
| 21 | 3.68 to 3.97 | 0.92 | 0.11 | 0.969 | Sn 29% |
| 22 | 3.88 to 4.07 | 0.95 | 0.15 | 0.967 | Sn 26% |
| 23 | 3.97 to 4.19 | 0.92 | 0.16 | 0.965 | Sn 28% |
| 24 | 4.10 to 4.33 | 0.91 | 0.26 | 0.963 | Sn 29% |
| 25 | 4.25 to 4.47 | 1.12 | 0.22 | 0.961 | Sn 24% |
| 26 | 4.33 to 4.56 | 1.10 | 0.25 | 0.959 | Sn 27% |
| 27 | 4.48 to 4.73 | 1.09 | 0.17 | 0.956 | Cu 23% |
| 28 | 4.61 to 4.84 | 0.99 | 0.14 | 0.953 | Cu 27% |
| 29 | 4.73 to 5.11 | 1.13 | 0.24 | 0.950 | Cu 28% |
| 30 | 4.97 to 5.29 | 0.99 | 0.31 | 0.945 | Sn 36% |
| 31 | 5.32 to 5.59 | 1.77 | 0.25 | 0.939 | Na 48% |
| 32 | 5.43 to 5.66 | 1.57 | 0.17 | 0.937 | Cu 28% |
| 33 | 5.55 to 5.89 | 0.97 | 0.18 | 0.933 | S 19% |
| 34 | 5.75 to 5.97 | 0.97 | 0.19 | 0.930 | S 24% |
| 35 | 5.87 to 6.25 | 0.99 | 0.13 | 0.927 | Sn 20% |
| 36 | 6.00 to 6.33 | 1.05 | 0.12 | 0.923 | Na 32% |
| 37 | 6.08 to 6.47 | 1.02 | 0.11 | 0.921 | Na 36% |
| 38 | 6.21 to 6.60 | 0.96 | 0.14 | 0.917 | Na 25% |
| 39 | 6.34 to 6.84 | 0.93 | 0.14 | 0.912 | O 26% |
| 40 | 6.64 to 6.95 | 0.99 | 0.19 | 0.907 | O 25% |
| 41 | 6.78 to 7.12 | 1.07 | 0.18 | 0.904 | S 30% |
| 42 | 6.84 to 7.26 | 0.86 | 0.14 | 0.900 | O 30% |
| 43 | 7.04 to 7.52 | 0.70 | 0.11 | 0.895 | Sn 40% |
| 44 | 7.16 to 7.67 | 0.74 | 0.08 | 0.889 | Sn 42% |
| 45 | 7.54 to 7.93 | 1.00 | 0.10 | 0.882 | S 43% |
| 46 | 7.81 to 8.04 | 1.02 | 0.11 | 0.876 | O 45% |
| 47 | 7.89 to 8.31 | 0.87 | 0.16 | 0.871 | O 52% |
| 48 | 8.11 to 8.51 | 0.64 | 0.08 | 0.864 | O 53% |
| 49 | 8.24 to 8.82 | 0.64 | 0.12 | 0.857 | O 46% |
| 50 | 8.73 to 9.06 | 0.72 | 0.07 | 0.848 | O 31% |
| 51 | 8.95 to 9.15 | 0.83 | 0.07 | 0.843 | S 56% |
| 52 | 9.26 to 9.69 | 0.85 | 0.14 | 0.829 | O 58% |
| 53 | 9.52 to 9.76 | 1.05 | 0.24 | 0.823 | O 44% |
| 54 | 9.67 to 9.94 | 0.93 | 0.25 | 0.818 | O 46% |
| 55 | 9.90 to 10.22 | 0.92 | 0.14 | 0.810 | O 62% |
| 56 | 10.15 to 10.37 | 1.08 | 0.14 | 0.803 | O 66% |
| 57 | 10.54 to 10.88 | 0.81 | 0.08 | 0.788 | O 64% |
| 58 | 10.75 to 11.08 | 0.70 | 0.07 | 0.781 | O 63% |
| 59 | 11.34 to 11.63 | 1.83 | 0.11 | 0.760 | Li 62% |
| 60 | 11.77 to 12.05 | 0.68 | 0.07 | 0.745 | O 81% |
| 61 | 12.50 to 12.75 | 1.08 | 0.03 | 0.719 | O 88% |
| 62 | 12.82 to 12.99 | 1.07 | 0.06 | 0.709 | O 69% |
| 63 | 13.07 to 13.23 | 1.15 | 0.10 | 0.701 | O 83% |
| 64 | 13.27 to 13.62 | 1.18 | 0.13 | 0.689 | O 71% |
| 65 | 13.53 to 13.76 | 1.54 | 0.27 | 0.682 | O 58% |
| 66 | 13.63 to 13.90 | 1.60 | 0.20 | 0.677 | O 51% |
| 67 | 13.74 to 14.02 | 1.39 | 0.21 | 0.672 | O 61% |
| 68 | 13.96 to 14.19 | 1.31 | 0.16 | 0.666 | O 64% |
| 69 | 14.12 to 14.37 | 1.24 | 0.09 | 0.660 | O 63% |
| 70 | 14.32 to 14.61 | 1.15 | 0.10 | 0.652 | O 74% |
| 71 | 14.45 to 14.80 | 1.21 | 0.10 | 0.645 | O 70% |
| 72 | 14.64 to 15.09 | 1.16 | 0.10 | 0.635 | O 74% |
| 73 | 15.06 to 15.43 | 1.10 | 0.09 | 0.623 | O 78% |
| 74 | 15.40 to 15.69 | 1.06 | 0.11 | 0.612 | O 86% |
| 75 | 15.62 to 15.95 | 1.11 | 0.09 | 0.605 | O 83% |
| 76 | 15.78 to 16.01 | 1.09 | 0.11 | 0.599 | O 84% |
| 77 | 15.93 to 16.29 | 1.11 | 0.12 | 0.592 | O 84% |
| 78 | 16.25 to 16.51 | 1.18 | 0.11 | 0.581 | O 80% |
| 79 | 16.46 to 16.72 | 1.07 | 0.12 | 0.574 | O 83% |
| 80 | 16.60 to 17.01 | 1.09 | 0.14 | 0.564 | O 82% |
| 81 | 16.97 to 17.51 | 0.93 | 0.08 | 0.552 | O 87% |
| 82 | 17.35 to 17.76 | 0.83 | 0.05 | 0.539 | O 89% |
| 83 | 17.59 to 18.45 | 0.83 | 0.05 | 0.522 | O 87% |
| 84 | 18.06 to 18.57 | 0.80 | 0.02 | 0.512 | O 91% |
| 85 | 18.37 to 18.95 | 0.79 | 0.02 | 0.504 | O 91% |
| 86 | 18.94 to 19.17 | 0.79 | 0.04 | 0.486 | O 92% |
| 87 | 19.08 to 19.49 | 0.74 | 0.05 | 0.477 | O 91% |
| 88 | 19.43 to 19.77 | 0.81 | 0.02 | 0.467 | O 89% |
| 89 | 19.85 to 20.22 | 0.73 | 0.01 | 0.451 | O 91% |
| 90 | 20.24 to 20.45 | 0.75 | 0.01 | 0.442 | O 90% |

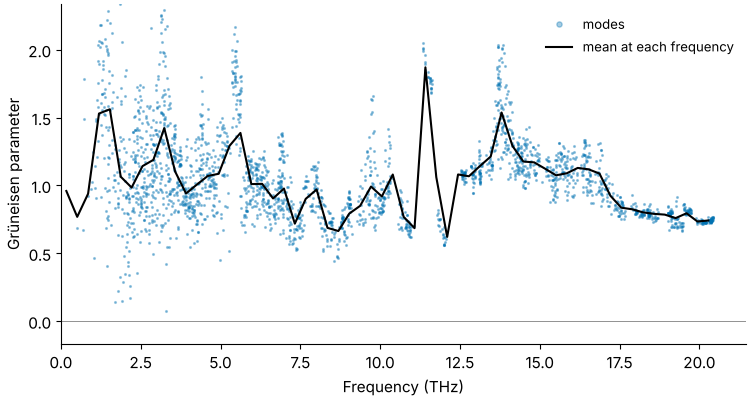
The volume Grüneisen parameters of 2,500 modes of F1 picked at random from the mesh, of which 14 lie outside the plot. A positive one softens as the crystal swells. Modes with a negative one hold 0.0% of the heat capacity at 300 K.

### Expansion to first order

Warming at a fixed cell builds up a thermal pressure, positive in compression, whose slope with temperature is Σ c·γᵢ/V over the modes, where c is a mode's heat capacity. Letting the cell yield turns that into α = S·Σ c·γ/V. At 300 K, Cv = 2.4378 k per atom and V = 14.027 Å³ per atom, so Cv/V = 2.3995 MPa/K.

| Direction | γ, weighted by heat capacity | Thermal pressure's slope (MPa/K) | α (10⁻⁶/K) |
| --- | --- | --- | --- |
| xx | 1.191 | 2.857 | 11.20 |
| yy | 0.985 | 2.365 | 14.88 |
| zz | 1.056 | 2.535 | 7.78 |
| yz | −0.009 | −0.022 | 3.75 |
| xz | 0.078 | 0.188 | 7.46 |
| xy | −0.017 | −0.041 | 3.21 |

The first three add up to a volume coefficient of 33.9×10⁻⁶/K, and the shears are engineering strains. The tensor's principal values are 5.3, 11.8, 16.7×10⁻⁶/K. Zero-point motion alone swells the static cell by 0.81% in volume. The heat capacity at constant pressure adds T·V·α·C·α, which is 0.0269 k per atom at 300 K.

| T (K) | γ = αBV/Cv | α along a (10⁻⁶/K) | along b | along c | α volume | Volume over the static one (%) | Cp (J/(K mol of atoms)) |
| --- | --- | --- | --- | --- | --- | --- | --- |
| 30 | 1.303 | 2.49 | 2.22 | −0.64 | 4.14 | 0.817 | 2.012 |
| 40 | 1.269 | 3.51 | 3.58 | −0.59 | 6.64 | 0.823 | 3.318 |
| 50 | 1.241 | 4.29 | 4.84 | −0.35 | 9.02 | 0.830 | 4.609 |
| 75 | 1.187 | 5.59 | 7.42 | 0.62 | 14.09 | 0.860 | 7.528 |
| 100 | 1.151 | 6.51 | 9.31 | 1.71 | 18.13 | 0.900 | 9.999 |
| 125 | 1.126 | 7.34 | 10.72 | 2.77 | 21.48 | 0.950 | 12.126 |
| 150 | 1.107 | 8.12 | 11.79 | 3.74 | 24.32 | 1.007 | 13.971 |
| 200 | 1.083 | 9.47 | 13.26 | 5.37 | 28.71 | 1.140 | 16.904 |
| 250 | 1.068 | 10.47 | 14.19 | 6.56 | 31.76 | 1.292 | 19.002 |
| 300 | 1.058 | 11.20 | 14.79 | 7.40 | 33.86 | 1.456 | 20.492 |
| 350 | 1.052 | 11.72 | 15.20 | 8.01 | 35.34 | 1.629 | 21.567 |
| 400 | 1.047 | 12.10 | 15.49 | 8.44 | 36.41 | 1.809 | 22.360 |
| 450 | 1.044 | 12.38 | 15.70 | 8.77 | 37.19 | 1.993 | 22.962 |
| 500 | 1.042 | 12.59 | 15.85 | 9.01 | 37.78 | 2.181 | 23.430 |
| 600 | 1.039 | 12.88 | 16.06 | 9.35 | 38.58 | 2.563 | 24.109 |
| 700 | 1.037 | 13.07 | 16.20 | 9.56 | 39.09 | 2.951 | 24.580 |
| 800 | 1.035 | 13.19 | 16.28 | 9.71 | 39.43 | 3.344 | 24.932 |
| 900 | 1.034 | 13.28 | 16.34 | 9.81 | 39.67 | 3.740 | 25.211 |
| 1000 | 1.034 | 13.34 | 16.39 | 9.88 | 39.84 | 4.137 | 25.444 |

Under 30 K the mesh is too coarse for the few modes that count.

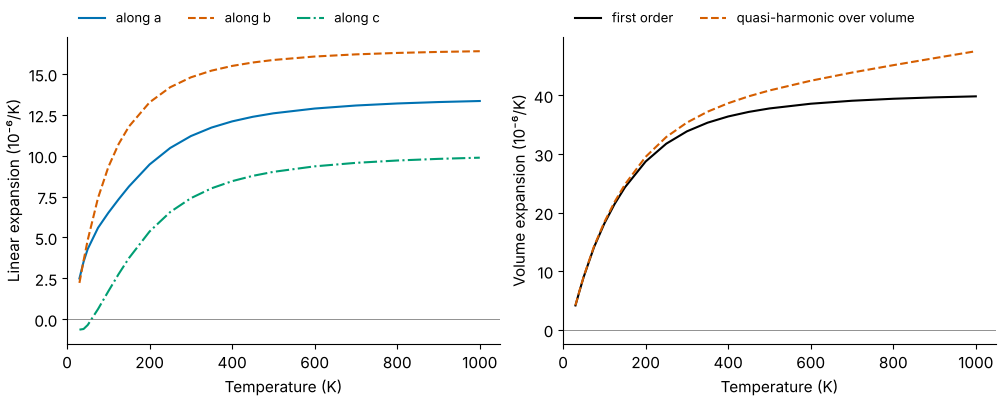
The coefficients of thermal expansion of F1, along the conventional cell's axes to first order (left) and of its volume (right). The quasi-harmonic curve ends where its least free energy leaves the volumes in the fit, or at 1,000 K.

### The quasi-harmonic approximation over volume

At each of these volumes the cell's shape and the atoms were relaxed in the static potential, and the phonons were calculated again. Energies are in meV per atom, the static one being measured from the static minimum.

| Change (%) | Volume (Å³/atom) | Static energy | Static pressure (GPa) | Lowest mode (THz) | Mean (THz) | Phonons' free energy at 0 K | 300 K | 600 K | 900 K | In the fit |
| --- | --- | --- | --- | --- | --- | --- | --- | --- | --- | --- |
| −3.5 | 13.536 | 4.34 | 2.939 | 0.27 | 9.415 | 58.41 | 22.90 | −75.98 | −212.44 | yes |
| −2.0 | 13.746 | 1.37 | 1.599 | 0.27 | 9.279 | 57.56 | 21.48 | −78.43 | −216.01 | yes |
| −1.0 | 13.886 | 0.34 | 0.774 | 0.26 | 9.192 | 57.02 | 20.56 | −80.04 | −218.34 | yes |
| 0.0 | 14.027 | 0.00 | 0.000 | 0.25 | 9.104 | 56.48 | 19.57 | −81.79 | −220.89 | yes |
| 1.0 | 14.167 | 0.32 | −0.725 | 0.26 | 9.020 | 55.95 | 18.64 | −83.41 | −223.26 | yes |
| 2.0 | 14.307 | 1.26 | −1.401 | 0.25 | 8.938 | 55.45 | 17.71 | −85.05 | −225.66 | yes |
| 3.5 | 14.518 | 3.72 | −2.331 | 0.25 | 8.820 | 54.71 | 16.34 | −87.49 | −229.23 | yes |
| 5.0 | 14.728 | 7.34 | −3.166 | 0.24 | 8.708 | 54.02 | 15.02 | −89.85 | −232.68 | yes |
| 7.0 | 15.009 | 13.76 | −4.144 | 0.23 | 8.564 | 53.13 | 13.26 | −93.03 | −237.34 | yes |
| 9.5 | 15.359 | 23.96 | −5.137 | 0.22 | 8.407 | 52.15 | 11.24 | −96.67 | −242.70 | yes |

The static energy is fitted by a third-order Birch–Murnaghan curve, which gives the calculated pressures within 0.04 GPa, and the phonons' free energy by a parabola, which misses it at 300 K by at most 0.048 meV per atom. Their sum F is least at the equilibrium volume. There B = V·∂²F/∂V², α = (∂s/∂V)/B with s the entropy, and Cp = Cv + T·V·B·α².

| T (K) | Volume (Å³/atom) | B (GPa) | α volume (10⁻⁶/K) | The same to first order | Cp (J/(K mol of atoms)) |
| --- | --- | --- | --- | --- | --- |
| 0 | 14.1388 | 73.1 | 0.0 | 0.0 | 0.000 |
| 50 | 14.1416 | 73.0 | 9.1 | 9.0 | 4.665 |
| 75 | 14.1457 | 72.8 | 14.2 | 14.1 | 7.597 |
| 100 | 14.1516 | 72.6 | 18.4 | 18.1 | 10.078 |
| 125 | 14.1584 | 72.3 | 21.8 | 21.5 | 12.216 |
| 150 | 14.1666 | 72.0 | 24.8 | 24.3 | 14.067 |
| 200 | 14.1862 | 71.4 | 29.5 | 28.7 | 17.007 |
| 250 | 14.2086 | 70.7 | 32.9 | 31.8 | 19.103 |
| 300 | 14.2327 | 70.0 | 35.4 | 33.9 | 20.590 |
| 350 | 14.2587 | 69.3 | 37.2 | 35.3 | 21.660 |
| 400 | 14.2856 | 68.5 | 38.7 | 36.4 | 22.450 |
| 450 | 14.3139 | 67.8 | 39.9 | 37.2 | 23.050 |
| 500 | 14.3426 | 67.0 | 40.8 | 37.8 | 23.519 |
| 600 | 14.4028 | 65.5 | 42.5 | 38.6 | 24.205 |
| 700 | 14.4652 | 64.0 | 43.9 | 39.1 | 24.689 |
| 800 | 14.5295 | 62.5 | 45.2 | 39.4 | 25.062 |
| 900 | 14.5961 | 61.0 | 46.4 | 39.7 | 25.368 |
| 1000 | 14.6649 | 59.5 | 47.6 | 39.8 | 25.636 |

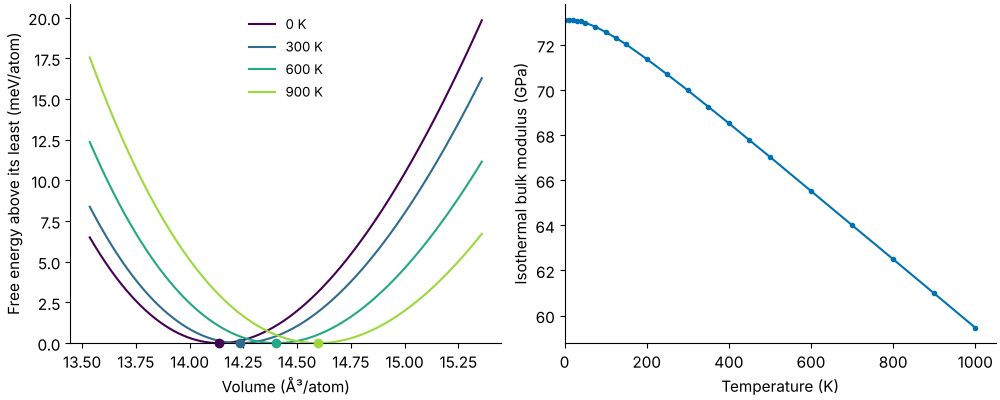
The fitted quasi-harmonic free energy of F1 against volume, each curve measured from its own lowest value, with a dot on each minimum that lies inside the range (left). The bulk modulus is the curvature at the minimum (right).

### Error bars

The first-order calculation was repeated with a supercell of 1290 atoms, a mesh of 8×6×6 and strains of ±1.0%. Its lowest mode is 0.35 THz. At 300 K the two runs give the following.

| Run | α along a (10⁻⁶/K) | along b | along c | α volume | γ = αBV/Cv | Static B (GPa) | Cp (J/(K mol of atoms)) | Entropy (J/(K mol of atoms)) |
| --- | --- | --- | --- | --- | --- | --- | --- | --- |
| Main | 11.20 | 14.79 | 7.40 | 33.86 | 1.06 | 74.98 | 20.49 | 24.22 |
| Repeated | 11.10 | 14.25 | 8.38 | 32.80 | 1.02 | 74.96 | 20.48 | 24.22 |

The fit over volume was repeated without an outer volume.

| Fit | B (GPa) | α volume (10⁻⁶/K) |
| --- | --- | --- |
| All volumes | 69.99 | 35.36 |
| Without the smallest | 70.43 | 35.47 |
| Without the largest | 69.63 | 35.63 |

The potential was tested against r²SCAN+rVV10 in a cell of 30 atoms of F1, at rest and with every atom moved at random by about 0.06 Å along each axis, one way and then the opposite way. The part of the forces that changes sign is harmonic, and the part that keeps its sign is anharmonic.

| Part | DFT's rms force (eV/Å) | The potential's over DFT's, by least squares | Rms miss |
| --- | --- | --- | --- |
| Harmonic | 0.9909 | 1.00 | 3% |
| Anharmonic | 0.2535 | 1.00 | 2% |

Scaling each set of constants to match DFT gives a further row. The expansion goes as the cubic constants over the square of the harmonic ones, γ as their plain ratio, B as the harmonic ones, and the entropy as −1.5R times their logarithm.

| Value | Source | Arithmetic | Change |
| --- | --- | --- | --- |
| Volume expansion, first order (10⁻⁶/K) | supercell, mesh and strain | 32.80 − 33.86 | −1.06 |
| Volume expansion, first order (10⁻⁶/K) | the two theories | 35.36 − 33.86 | 1.50 |
| Volume expansion, first order (10⁻⁶/K) | the potential against DFT | 33.86 × (1.00²/1.00 − 1) | 0.00 |
| Volume expansion, quasi-harmonic over volume (10⁻⁶/K) | the two theories | 33.86 − 35.36 | −1.50 |
| Volume expansion, quasi-harmonic over volume (10⁻⁶/K) | the fit's range | 35.63 − 35.36 | 0.27 |
| Volume expansion, quasi-harmonic over volume (10⁻⁶/K) | the potential against DFT | 35.36 × (1.00²/1.00 − 1) | 0.00 |
| Grüneisen parameter, αBV/Cv | supercell, mesh and strain | 1.02 − 1.06 | −0.04 |
| Grüneisen parameter, αBV/Cv | the two theories | 1.50 × 0.0312, which is BV/Cv in 10⁶ K | 0.05 |
| Grüneisen parameter, αBV/Cv | the potential against DFT | 1.06 × (1.00/1.00 − 1) | 0.00 |
| Cp (J/(K mol of atoms)) | supercell, mesh and strain | 20.48 − 20.49 | −0.01 |
| Cp (J/(K mol of atoms)) | the expansion's bar | 2 × 1.84/33.86 × 0.22, which is Cp − Cv | 0.02 |
| Vibrational entropy (J/(K mol of atoms)) | supercell, mesh and strain | 24.22 − 24.22 | 0.00 |
| Vibrational entropy (J/(K mol of atoms)) | the potential against DFT | 1.5R × ln 1.00 | 0.00 |
| Static bulk modulus (GPa) | supercell, mesh and strain | 74.96 − 74.98 | −0.02 |
| Static bulk modulus (GPa) | the potential against DFT | 74.98 × (1/1.00 − 1) | 0.00 |
| Bulk modulus, quasi-harmonic over volume (GPa) | the fit's range | 70.43 − 69.99 | 0.44 |
| Bulk modulus, quasi-harmonic over volume (GPa) | the potential against DFT | 69.99 × (1/1.00 − 1) | 0.00 |

A value's bar is the root of the sum of the squares of its changes, and at least one in the last place that is printed.

## The polymorph's values

| At 300 K | Value | Error bar | The bar covers |
| --- | --- | --- | --- |
| Volume expansion, first order (10⁻⁶/K) | 33.9 | ±1.8 | supercell, mesh and strain; the two theories; the potential against DFT |
| Volume expansion, quasi-harmonic over volume (10⁻⁶/K) | 35.4 | ±1.5 | the two theories; the fit's range; the potential against DFT |
| Grüneisen parameter, αBV/Cv | 1.06 | ±0.06 | supercell, mesh and strain; the two theories; the potential against DFT |
| Cp (J/(K mol of atoms)) | 20.49 | ±0.02 | supercell, mesh and strain; the expansion's bar |
| Vibrational entropy (J/(K mol of atoms)) | 24.22 | ±0.01 | supercell, mesh and strain; the potential against DFT |
| Static bulk modulus (GPa) | 75.0 | ±0.1 | supercell, mesh and strain; the potential against DFT |
| Bulk modulus, quasi-harmonic over volume (GPa) | 70.0 | ±0.4 | the fit's range; the potential against DFT |
| Cp (J/(g K)) | 0.429 | ±0.001 | supercell, mesh and strain; the expansion's bar |
| Debye temperature of the hot limit, from the mean square frequency (K) | 663 | not calculated | nothing |

The linear expansion of F1 at 300 K, to first order and in 10⁻⁶/K, is:

| Run | Along a | Along b | Along c | Least principal value | Middle | Greatest |
| --- | --- | --- | --- | --- | --- | --- |
| Main | 11.2 | 14.8 | 7.4 | 5.3 | 11.8 | 16.7 |
| Repeated with other settings | 11.1 | 14.2 | 8.4 | 6.6 | 11.4 | 14.8 |

As a test, six supercells were drawn from the harmonic phonons' own distribution of displacements, with zero-point motion. This is the rms force that the harmonic constants miss in them, as a share of the whole, at the first of 100, 300 and 600 K where it passes 40%. The test's supercell is smaller than the phonons', and has harmonic constants of its own. A large share need not shift an element's mean frequency much.

| T (K) | All atoms of F1 | Li | O | Na | S | Cu | Ag | In | Sn |
| --- | --- | --- | --- | --- | --- | --- | --- | --- | --- |
| 600 | 35% | 43% | 30% | 56% | 38% | 59% | 50% | 38% | 26% |

No bar covers anharmonicity beyond the quasi-harmonic level or the functional's error. The test against DFT enters only as overall ratios of the forces in a fixed cell, and strains nothing, so the potential's error can be far over these bars, most of all in the bulk modulus. For Cu in F1 59% of the rms force isn't harmonic at 600 K, so that element's motion is rough from there. No separate long-range electric term is added to the phonons, so the splitting of longitudinal from transverse optical modes is missing at Γ and rough near it. Values above room temperature assume that the phase survives.
